# Inelastic neutron scattering: Na15TaVSbO15, polymorph F2

The nominal charges in Na15TaVSbO15 are Na +1, Ta +5, V +5, Sb +5 and O -2.

The phonons here are calculated in the learned interatomic potential that was used for the structure search.

A neutron that creates a phonon loses that phonon's energy, so the scattering at each momentum transfer Q maps the spectrum. For one mode of angular frequency ω and eigenvector e, the strength is |Σ b·exp(−Q·U·Q/2)·(Q·e)/√m|²·(n + 1)·ħ/(2ω). Σ runs over the primitive cell's N atoms, b is the natural element's coherent scattering length in pymatgen's table, U the atom's mean square displacement, m its mass and n the mode's occupation. The dynamical matrix is taken at Q with the atoms' positions in its phases, so e already holds the phase factor through which the atoms interfere. S(Q, E) is the sum of the strengths in an energy bin, averaged over the directions of Q, and divided by N and by the bin's width. Modes under 0.1 THz are left out.

Polymorph F2's values are those of ordering F2-1 (P1, 33 atoms) alone. It stands for 100% of the weight at 300 K, which is its own and that of any other orderings that weren't calculated and are assigned to it. It is periodic, so disorder among the sites isn't included.

## Polymorph F2

The phonons are the learned potential's, from a supercell of 396 atoms. In each of 40 shells of Q, 0.25 1/Å thick, 100 vectors were drawn at random. The table gives S(Q, E) in thousandths of fm² per meV and atom, averaged over ranges of Q in 1/Å. Empty rows are skipped. Below the optical modes the scattering comes from few of the vectors, and is the least sure. Warming fills the low modes, but its thermal factor also weakens every one-phonon line, so the warm spectrum can lie under the cold one at high energies.

| Energy (meV) | 20 K, Q 0 to 2 | 20 K, Q 2 to 4 | 20 K, Q 4 to 6 | 20 K, Q 6 to 8 | 20 K, Q 8 to 10 | 300 K, Q 2 to 10 |
| --- | --- | --- | --- | --- | --- | --- |
| 0.0 to 2.6 | 0.1 | 5.1 | 6.3 | 10.2 | 24.0 | 82.2 |
| 2.6 to 5.2 | 0.2 | 9.2 | 7.9 | 18.2 | 35.0 | 77.8 |
| 5.2 to 7.8 | 1.2 | 16.5 | 37.5 | 64.4 | 108.7 | 140.3 |
| 7.8 to 10.4 | 1.5 | 17.8 | 43.4 | 78.8 | 112.9 | 130.0 |
| 10.4 to 12.9 | 1.1 | 15.2 | 32.2 | 63.2 | 96.3 | 95.5 |
| 12.9 to 15.5 | 1.1 | 15.2 | 32.1 | 61.7 | 88.4 | 74.7 |
| 15.5 to 18.1 | 1.6 | 21.3 | 50.6 | 85.6 | 128.5 | 96.4 |
| 18.1 to 20.7 | 1.3 | 19.4 | 45.3 | 79.8 | 116.5 | 80.5 |
| 20.7 to 23.3 | 1.3 | 17.9 | 42.8 | 79.0 | 112.5 | 72.3 |
| 23.3 to 25.9 | 1.8 | 19.2 | 46.3 | 82.0 | 121.3 | 73.0 |
| 25.9 to 28.5 | 1.6 | 13.6 | 32.5 | 60.6 | 88.3 | 50.1 |
| 28.5 to 31.1 | 1.5 | 11.7 | 29.3 | 52.3 | 74.7 | 41.8 |
| 31.1 to 33.7 | 1.5 | 11.5 | 28.0 | 51.0 | 74.9 | 40.0 |
| 33.7 to 36.2 | 1.6 | 10.1 | 27.1 | 45.7 | 69.9 | 36.2 |
| 36.2 to 38.8 | 1.2 | 7.8 | 20.0 | 36.1 | 51.4 | 27.0 |
| 38.8 to 41.4 | 1.3 | 7.7 | 21.4 | 37.4 | 50.7 | 23.5 |
| 41.4 to 44.0 | 1.1 | 6.6 | 18.9 | 31.5 | 44.2 | 22.8 |
| 44.0 to 46.6 | 1.7 | 9.6 | 26.1 | 45.6 | 64.6 | 30.4 |
| 46.6 to 49.2 | 2.0 | 11.3 | 30.4 | 54.4 | 77.5 | 36.5 |
| 49.2 to 51.8 | 1.3 | 7.7 | 20.3 | 35.1 | 51.7 | 24.0 |
| 51.8 to 54.4 | 0.5 | 2.3 | 6.2 | 11.3 | 15.1 | 7.5 |
| 54.4 to 56.9 | 1.7 | 7.6 | 20.6 | 36.5 | 53.7 | 25.5 |
| 56.9 to 59.5 | 1.2 | 6.7 | 17.5 | 33.2 | 47.4 | 22.7 |
| 59.5 to 62.1 | 0.5 | 2.3 | 6.9 | 12.1 | 19.6 | 8.5 |
| 62.1 to 64.7 | 0.8 | 4.4 | 12.8 | 21.2 | 33.5 | 15.4 |
| 64.7 to 67.3 | 0.5 | 2.5 | 7.0 | 13.5 | 19.9 | 9.1 |
| 67.3 to 69.9 | 0.4 | 2.9 | 7.7 | 13.7 | 21.3 | 9.4 |
| 69.9 to 72.5 | 0.4 | 2.6 | 6.7 | 12.1 | 18.2 | 8.1 |
| 72.5 to 75.1 | 0.3 | 2.0 | 4.6 | 8.9 | 13.1 | 5.8 |
| 75.1 to 77.7 | 0.3 | 0.9 | 2.7 | 4.3 | 6.9 | 3.1 |
| 77.7 to 80.2 | 0.3 | 1.1 | 3.3 | 5.3 | 7.6 | 3.6 |
| 80.2 to 82.8 | 0.0 | 0.1 | 0.1 | 0.3 | 0.4 | 0.2 |
| 82.8 to 85.4 | 0.2 | 1.2 | 3.6 | 6.2 | 9.9 | 4.1 |
| 85.4 to 88.0 | 0.1 | 0.2 | 0.6 | 1.1 | 2.0 | 0.8 |
| 93.2 to 95.8 | 0.0 | 0.0 | 0.1 | 0.1 | 0.2 | 0.1 |
| 95.8 to 98.4 | 0.4 | 1.6 | 4.0 | 7.2 | 10.4 | 4.5 |
| 98.4 to 101.0 | 0.1 | 1.0 | 2.5 | 4.2 | 6.1 | 2.1 |
| 101.0 to 103.5 | 0.4 | 2.1 | 5.3 | 9.8 | 14.5 | 5.3 |
| 103.5 to 106.1 | 0.1 | 1.0 | 2.6 | 4.5 | 6.7 | 2.4 |
| 106.1 to 108.7 | 0.0 | 0.3 | 0.9 | 1.6 | 2.2 | 0.8 |

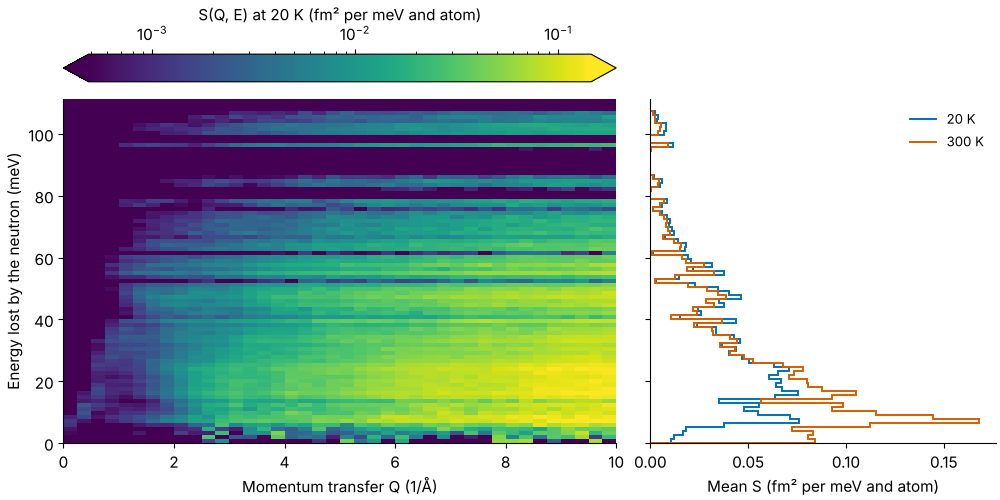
The coherent one-phonon scattering by a powder of F2 at 20 K (left, on a logarithmic scale), and its mean over Q from 2 to 10 1/Å at two temperatures (right). The speckle comes from sampling 100 vectors in each shell of Q.

These are the peaks of the mean spectrum at 20 K. A peak is a bin, 1.29 meV wide, that stands over three combined standard errors above the dip between it and any higher one. The search starts after the first bin that lies wholly above 0.1 THz, and at most the ten highest are listed.

| Energy (meV) | THz | S (fm² per meV and atom) | Standard error of S over ten batches of directions |
| --- | --- | --- | --- |
| 7.1 | 1.72 | 0.0761 | ±0.0019 |
| 12.3 | 2.97 | 0.0556 | ±0.0010 |
| 16.2 | 3.91 | 0.0756 | ±0.0011 |
| 23.9 | 5.79 | 0.0711 | ±0.0010 |
| 30.4 | 7.35 | 0.0437 | ±0.0005 |
| 33.0 | 7.98 | 0.0459 | ±0.0006 |
| 39.5 | 9.54 | 0.0436 | ±0.0006 |
| 44.7 | 10.80 | 0.0377 | ±0.0003 |
| 47.2 | 11.42 | 0.0465 | ±0.0011 |
| 55.0 | 13.30 | 0.0375 | ±0.0006 |

## Limits

As a test, six supercells were drawn from the harmonic phonons' own distribution of displacements, with zero-point motion. This is the rms force that the harmonic constants miss in them, as a share of the whole, at the first of 100, 300 and 600 K where it passes 40%. A large share need not shift an element's mean frequency much.

| T (K) | All atoms of F2 | O | Na | V | Sb | Ta |
| --- | --- | --- | --- | --- | --- | --- |
| 600 | 34% | 37% | 42% | 22% | 21% | 21% |

The bars cover the sampling alone. Incoherent scattering, absorption, scattering by several phonons and the modes' widths are left out, as is which Q and E an instrument can reach. For Na in F2 42% of the rms force isn't harmonic at 600 K, so that element's motion is rough from there. No separate long-range electric term is added to the phonons, so the splitting of longitudinal from transverse optical modes is missing at Γ and rough near it.
